# Inelastic neutron scattering: Zn4Cu5Si2, polymorph S1095

Zn4Cu5Si2 is treated as an alloy, with no charges.

The phonons here are calculated in the learned interatomic potential that was used for the structure search.

A neutron that creates a phonon loses that phonon's energy, so the scattering at each momentum transfer Q maps the spectrum. For one mode of angular frequency ω and eigenvector e, the strength is |Σ b·exp(−Q·U·Q/2)·(Q·e)/√m|²·(n + 1)·ħ/(2ω). Σ runs over the primitive cell's N atoms, b is the natural element's coherent scattering length in pymatgen's table, U the atom's mean square displacement, m its mass and n the mode's occupation. The dynamical matrix is taken at Q with the atoms' positions in its phases, so e already holds the phase factor through which the atoms interfere. S(Q, E) is the sum of the strengths in an energy bin, averaged over the directions of Q, and divided by N and by the bin's width. Modes under 0.1 THz are left out.

## Polymorph S1095

The phonons are the learned potential's, from a supercell of 3432 atoms. In each of 40 shells of Q, 0.25 1/Å thick, 100 vectors were drawn at random. The table gives S(Q, E) in thousandths of fm² per meV and atom, averaged over ranges of Q in 1/Å. Empty rows are skipped. Below the optical modes the scattering comes from few of the vectors, and is the least sure. Warming fills the low modes, but its thermal factor also weakens every one-phonon line, so the warm spectrum can lie under the cold one at high energies.

| Energy (meV) | 20 K, Q 0 to 2 | 20 K, Q 2 to 4 | 20 K, Q 4 to 6 | 20 K, Q 6 to 8 | 20 K, Q 8 to 10 | 300 K, Q 2 to 10 |
| --- | --- | --- | --- | --- | --- | --- |
| 0.0 to 1.2 | 0.1 | 9.8 | 0.0 | 11.2 | 0.0 | 54.4 |
| 1.2 to 2.4 | 0.1 | 7.6 | 22.5 | 23.1 | 30.1 | 133.2 |
| 2.4 to 3.6 | 0.1 | 8.7 | 17.1 | 29.8 | 41.7 | 105.6 |
| 3.6 to 4.8 | 0.9 | 33.7 | 85.4 | 131.4 | 195.4 | 363.8 |
| 4.8 to 6.0 | 1.6 | 46.9 | 123.4 | 212.5 | 306.6 | 473.3 |
| 6.0 to 7.2 | 1.9 | 57.2 | 139.2 | 234.1 | 341.6 | 463.1 |
| 7.2 to 8.4 | 1.9 | 57.5 | 133.3 | 233.3 | 328.8 | 408.9 |
| 8.4 to 9.6 | 1.9 | 58.6 | 150.1 | 243.0 | 387.5 | 410.6 |
| 9.6 to 10.8 | 1.9 | 51.7 | 124.9 | 216.3 | 339.5 | 327.7 |
| 10.8 to 12.0 | 2.2 | 47.8 | 123.1 | 216.2 | 323.5 | 294.3 |
| 12.0 to 13.2 | 3.0 | 51.3 | 126.9 | 223.0 | 344.1 | 287.7 |
| 13.2 to 14.4 | 3.0 | 44.2 | 112.5 | 198.8 | 296.8 | 235.9 |
| 14.4 to 15.6 | 3.3 | 42.3 | 109.2 | 187.9 | 290.2 | 216.6 |
| 15.6 to 16.8 | 4.3 | 43.5 | 111.2 | 198.6 | 326.0 | 222.0 |
| 16.8 to 18.0 | 4.3 | 38.6 | 96.4 | 169.3 | 262.6 | 178.8 |
| 18.0 to 19.2 | 4.3 | 32.9 | 76.9 | 145.5 | 221.3 | 143.7 |
| 19.2 to 20.4 | 4.0 | 23.8 | 60.1 | 109.0 | 173.3 | 105.8 |
| 20.4 to 21.6 | 4.0 | 23.5 | 56.0 | 108.5 | 173.0 | 100.8 |
| 21.6 to 22.8 | 4.1 | 20.7 | 52.0 | 99.0 | 157.6 | 90.0 |
| 22.8 to 24.0 | 3.1 | 12.9 | 33.5 | 64.5 | 101.2 | 56.2 |
| 24.0 to 25.2 | 2.6 | 12.2 | 31.9 | 63.3 | 99.2 | 54.0 |
| 25.2 to 26.4 | 2.2 | 8.6 | 25.6 | 48.7 | 72.9 | 40.0 |
| 26.4 to 27.6 | 1.7 | 7.9 | 20.0 | 38.2 | 58.9 | 31.7 |
| 27.6 to 28.8 | 1.7 | 6.7 | 18.5 | 36.0 | 56.2 | 28.5 |
| 28.8 to 30.0 | 2.6 | 8.0 | 23.7 | 48.5 | 72.2 | 36.6 |
| 30.0 to 31.2 | 2.2 | 7.5 | 21.2 | 42.2 | 63.4 | 32.6 |
| 31.2 to 32.4 | 2.6 | 8.4 | 23.8 | 47.4 | 68.6 | 35.7 |
| 32.4 to 33.6 | 1.5 | 4.9 | 13.4 | 27.0 | 39.6 | 20.0 |
| 33.6 to 34.8 | 1.7 | 5.0 | 17.5 | 32.8 | 46.7 | 23.7 |
| 34.8 to 36.0 | 1.6 | 5.0 | 15.3 | 28.9 | 42.7 | 21.7 |
| 36.0 to 37.2 | 2.5 | 7.1 | 23.8 | 47.0 | 65.8 | 33.2 |
| 37.2 to 38.4 | 0.0 | 0.1 | 0.1 | 0.2 | 0.6 | 0.2 |
| 43.2 to 44.4 | 1.6 | 4.4 | 14.1 | 30.3 | 43.6 | 20.4 |
| 44.4 to 45.6 | 1.0 | 3.1 | 9.1 | 18.6 | 27.2 | 12.8 |
| 45.6 to 46.8 | 1.4 | 3.3 | 11.3 | 23.4 | 33.6 | 15.7 |

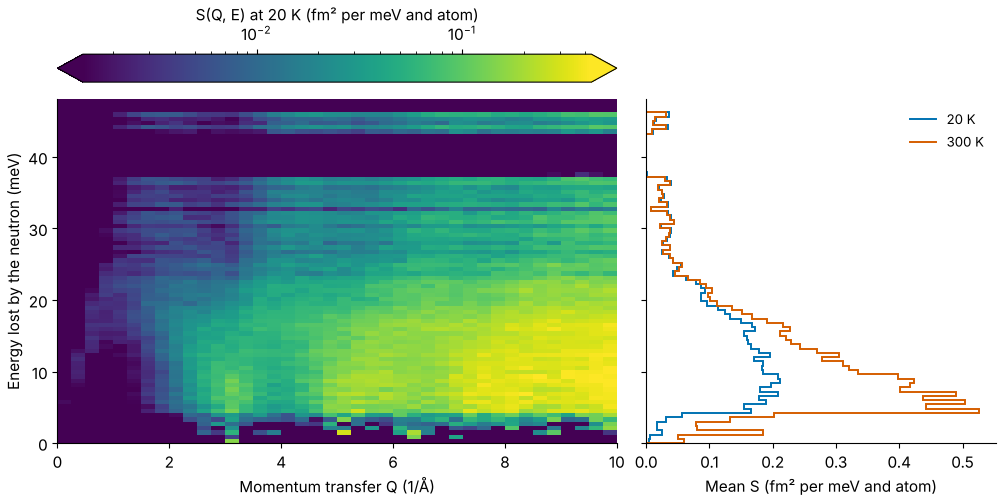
The coherent one-phonon scattering by a powder of S1095 at 20 K (left, on a logarithmic scale), and its mean over Q from 2 to 10 1/Å at two temperatures (right). The speckle comes from sampling 100 vectors in each shell of Q.

These are the peaks of the mean spectrum at 20 K. A peak is a bin, 0.60 meV wide, that stands over three combined standard errors above the dip between it and any higher one. The search starts after the first bin that lies wholly above 0.1 THz, and at most the ten highest are listed.

| Energy (meV) | THz | S (fm² per meV and atom) | Standard error of S over ten batches of directions |
| --- | --- | --- | --- |
| 6.9 | 1.67 | 0.2081 | ±0.0062 |
| 8.7 | 2.11 | 0.2109 | ±0.0049 |
| 12.3 | 2.98 | 0.1949 | ±0.0027 |
| 15.9 | 3.85 | 0.1718 | ±0.0032 |
| 21.3 | 5.16 | 0.0934 | ±0.0009 |
| 24.9 | 6.03 | 0.0546 | ±0.0017 |
| 27.3 | 6.61 | 0.0373 | ±0.0009 |
| 29.7 | 7.19 | 0.0389 | ±0.0011 |
| 30.9 | 7.48 | 0.0445 | ±0.0012 |
| 36.3 | 8.79 | 0.0396 | ±0.0006 |

## Limits

As a test, six supercells were drawn from the harmonic phonons' own distribution of displacements, with zero-point motion. This is the rms force that the harmonic constants miss in them, as a share of the whole, at the first of 100, 300 and 600 K where it passes 40%. The test's supercell is smaller than the phonons', and has harmonic constants of its own. A large share need not shift an element's mean frequency much.

| T (K) | All atoms of S1095 | Si | Cu | Zn |
| --- | --- | --- | --- | --- |
| 600 | 46% | 45% | 46% | 46% |

The bars cover the sampling alone. Incoherent scattering, absorption, scattering by several phonons and the modes' widths are left out, as is which Q and E an instrument can reach. In S1095 46% of the rms force at 600 K isn't harmonic, so its values at that temperature and above are rough.
